# Raman spectra of a single crystal: YbVPSe2NO13, polymorph F3

The nominal charges in YbVPSe2NO13 are Yb +3, V +5, P +5, Se +4, N +5 and O -2.

The state of this polymorph that was run is F3-1.

The modes are from r²SCAN+rVV10 with a Hubbard U of 3.94 eV on Yb, and the response to a field from HSE06, in our DFT code. The log of the vibrations tells of the spins and the U.

A single crystal shows a mode's Raman tensor entry by entry. With the laser polarised along i and the analyser along j, a line's area goes as the square of the entry ij, summed over a degenerate mode's partners, times (ν₀ − ν)⁴ (n + 1)/ν, as in a powder. The tensors are those calculated for the Raman spectrum, in the Cartesian axes of the relaxed cell, and are printed in its log.

The largest area is that of the mode at 1043 cm⁻¹ (A) in the geometry xx, where the squared entry is 20.6190 Å⁴/amu. With that as 100, at 532 nm and 300 K, the areas are:

| cm⁻¹ | Symmetry | xx | yy | zz | yz | xz | xy |
| --- | --- | --- | --- | --- | --- | --- | --- |
| 46.8 | A | 20.2 | 10.3 | 0.0 | 36.7 | 1.8 | 0.4 |
| 50.2 | A | 2.8 | 2.9 | 0.0 | 2.2 | 2.8 | 9.7 |
| 52.2 | A | 10.5 | 0.3 | 13.9 | 1.3 | 0.3 | 0.0 |
| 63.0 | A | 29.0 | 48.0 | 0.4 | 5.9 | 0.3 | 8.7 |
| 68.2 | A | 4.2 | 50.4 | 3.9 | 3.0 | 0.0 | 0.5 |
| 79.9 | A | 9.3 | 15.3 | 4.5 | 13.6 | 2.0 | 0.9 |
| 80.8 | A | 1.1 | 44.5 | 2.6 | 0.9 | 1.3 | 0.4 |
| 84.5 | A | 0.0 | 0.7 | 0.0 | 3.5 | 3.7 | 14.6 |
| 92.1 | A | 26.5 | 29.9 | 0.6 | 4.2 | 0.5 | 5.2 |
| 98.6 | A | 1.0 | 67.2 | 17.8 | 0.1 | 0.0 | 3.3 |
| 103.2 | A | 6.6 | 0.2 | 8.1 | 10.6 | 4.2 | 5.3 |
| 115.7 | A | 17.7 | 28.8 | 1.1 | 0.1 | 0.2 | 17.9 |
| 122.1 | A | 23.2 | 0.3 | 0.5 | 0.5 | 0.3 | 10.4 |
| 122.6 | A | 28.9 | 2.9 | 0.1 | 1.9 | 0.3 | 0.2 |
| 127.1 | A | 1.2 | 21.2 | 3.5 | 1.5 | 0.0 | 3.5 |
| 132.6 | A | 2.5 | 71.9 | 4.5 | 0.4 | 2.4 | 0.2 |
| 136.7 | A | 1.2 | 13.2 | 4.6 | 0.1 | 2.4 | 0.0 |
| 139.5 | A | 3.6 | 20.7 | 8.2 | 4.5 | 5.5 | 0.0 |
| 144.0 | A | 0.0 | 1.7 | 0.4 | 0.1 | 0.2 | 0.3 |
| 145.9 | A | 1.2 | 4.6 | 3.5 | 12.0 | 12.7 | 2.0 |
| 149.3 | A | 12.2 | 60.5 | 0.1 | 14.7 | 2.0 | 0.3 |
| 152.2 | A | 2.4 | 0.1 | 3.2 | 0.0 | 4.1 | 2.9 |
| 155.3 | A | 0.1 | 3.3 | 0.0 | 0.6 | 1.2 | 3.0 |
| 161.3 | A | 0.0 | 17.7 | 1.9 | 2.8 | 0.9 | 0.7 |
| 162.0 | A | 0.0 | 0.4 | 0.8 | 2.0 | 6.8 | 2.2 |
| 172.7 | A | 12.4 | 1.1 | 3.4 | 7.8 | 1.0 | 0.3 |
| 176.5 | A | 1.2 | 0.2 | 0.0 | 3.1 | 0.2 | 2.3 |
| 177.6 | A | 4.1 | 0.0 | 0.0 | 2.0 | 0.9 | 0.4 |
| 180.9 | A | 0.6 | 6.5 | 0.3 | 3.6 | 1.1 | 0.3 |
| 184.2 | A | 1.3 | 24.2 | 0.7 | 0.2 | 7.5 | 2.5 |
| 196.3 | A | 0.6 | 0.8 | 0.5 | 3.4 | 5.2 | 1.3 |
| 199.6 | A | 0.1 | 14.4 | 0.0 | 1.1 | 1.4 | 10.3 |
| 200.3 | A | 1.0 | 9.6 | 7.2 | 1.7 | 4.8 | 0.2 |
| 204.7 | A | 3.2 | 6.2 | 4.0 | 2.1 | 3.5 | 0.1 |
| 211.8 | A | 0.0 | 4.4 | 0.6 | 0.0 | 0.1 | 0.2 |
| 214.8 | A | 0.1 | 1.0 | 6.2 | 1.7 | 1.8 | 0.1 |
| 223.4 | A | 13.7 | 4.7 | 1.3 | 1.9 | 3.6 | 0.8 |
| 225.2 | A | 4.6 | 0.1 | 1.0 | 0.4 | 1.4 | 0.6 |
| 228.5 | A | 1.3 | 6.3 | 0.5 | 0.1 | 0.2 | 3.4 |
| 229.6 | A | 0.1 | 6.0 | 0.1 | 0.2 | 0.0 | 13.1 |
| 238.4 | A | 2.0 | 1.1 | 10.0 | 1.8 | 3.3 | 0.0 |
| 245.1 | A | 0.3 | 2.1 | 5.1 | 0.7 | 10.3 | 0.0 |
| 251.1 | A | 0.0 | 4.7 | 0.1 | 0.3 | 0.7 | 0.2 |
| 254.4 | A | 2.4 | 16.1 | 2.4 | 0.4 | 15.4 | 5.2 |
| 260.7 | A | 0.1 | 2.5 | 2.0 | 2.7 | 0.4 | 2.0 |
| 270.8 | A | 33.4 | 3.2 | 2.7 | 7.6 | 0.2 | 0.8 |
| 275.6 | A | 2.1 | 0.1 | 0.0 | 5.8 | 0.3 | 1.1 |
| 282.0 | A | 6.1 | 4.7 | 1.9 | 5.6 | 0.0 | 1.1 |
| 288.0 | A | 0.6 | 7.2 | 10.6 | 1.0 | 8.9 | 3.8 |
| 292.2 | A | 4.6 | 2.7 | 1.2 | 1.0 | 0.2 | 13.9 |
| 295.2 | A | 0.7 | 6.0 | 0.1 | 2.4 | 4.4 | 0.1 |
| 307.9 | A | 10.9 | 10.5 | 5.2 | 4.4 | 0.0 | 4.2 |
| 316.4 | A | 11.8 | 8.7 | 5.6 | 0.2 | 5.6 | 14.2 |
| 323.9 | A | 22.8 | 6.4 | 2.5 | 11.1 | 0.1 | 0.8 |
| 336.8 | A | 28.1 | 0.3 | 10.2 | 0.0 | 1.9 | 19.2 |
| 341.9 | A | 26.8 | 8.2 | 8.9 | 1.3 | 9.3 | 0.5 |
| 344.6 | A | 0.1 | 1.2 | 0.1 | 1.6 | 1.7 | 1.8 |
| 356.1 | A | 9.6 | 11.9 | 19.2 | 0.4 | 6.4 | 3.3 |
| 365.1 | A | 0.1 | 0.0 | 1.1 | 1.0 | 1.3 | 0.0 |
| 381.5 | A | 6.8 | 0.9 | 2.0 | 0.0 | 0.4 | 3.4 |
| 387.1 | A | 9.4 | 0.1 | 0.4 | 2.1 | 7.5 | 2.0 |
| 397.1 | A | 4.9 | 2.9 | 0.6 | 0.8 | 2.5 | 0.3 |
| 416.6 | A | 7.7 | 0.0 | 0.2 | 3.3 | 5.3 | 9.6 |
| 426.8 | A | 15.3 | 13.2 | 3.4 | 0.2 | 1.7 | 0.1 |
| 429.8 | A | 2.2 | 0.8 | 0.2 | 0.1 | 11.2 | 0.7 |
| 436.6 | A | 4.2 | 6.4 | 9.6 | 1.2 | 6.1 | 3.8 |
| 443.7 | A | 5.8 | 3.8 | 0.3 | 1.1 | 0.7 | 4.5 |
| 453.9 | A | 0.6 | 16.6 | 0.6 | 0.1 | 30.2 | 6.7 |
| 467.2 | A | 0.1 | 0.1 | 4.0 | 0.1 | 18.2 | 0.1 |
| 467.6 | A | 40.3 | 11.5 | 0.0 | 0.7 | 5.5 | 0.9 |
| 472.5 | A | 0.7 | 0.0 | 4.4 | 0.1 | 12.7 | 0.9 |
| 492.2 | A | 10.8 | 23.7 | 0.1 | 1.4 | 2.6 | 0.4 |
| 537.0 | A | 0.3 | 10.0 | 3.9 | 2.0 | 12.9 | 1.0 |
| 537.9 | A | 2.0 | 7.7 | 0.1 | 0.2 | 1.0 | 1.3 |
| 569.0 | A | 12.6 | 50.9 | 3.4 | 4.2 | 0.6 | 1.5 |
| 579.1 | A | 1.4 | 9.7 | 0.8 | 0.4 | 0.0 | 0.4 |
| 591.0 | A | 18.9 | 6.4 | 4.9 | 0.0 | 5.1 | 1.8 |
| 603.9 | A | 0.0 | 16.0 | 4.8 | 5.4 | 6.1 | 1.4 |
| 612.6 | A | 23.7 | 17.3 | 10.6 | 1.7 | 7.8 | 0.4 |
| 629.2 | A | 13.6 | 1.7 | 0.0 | 0.0 | 3.6 | 1.3 |
| 636.5 | A | 22.8 | 22.5 | 4.6 | 0.8 | 0.2 | 1.4 |
| 690.8 | A | 0.0 | 0.0 | 2.1 | 0.1 | 64.6 | 11.2 |
| 724.2 | A | 1.2 | 1.7 | 1.0 | 0.3 | 0.1 | 0.2 |
| 724.6 | A | 2.6 | 2.6 | 0.0 | 0.0 | 0.2 | 0.0 |
| 754.3 | A | 0.2 | 0.2 | 0.1 | 0.0 | 0.7 | 1.3 |
| 760.8 | A | 0.0 | 0.1 | 0.0 | 0.0 | 0.5 | 5.6 |
| 768.9 | A | 0.2 | 37.2 | 4.4 | 0.4 | 1.5 | 8.5 |
| 772.1 | A | 32.0 | 23.8 | 2.5 | 2.1 | 3.9 | 0.2 |
| 787.3 | A | 8.5 | 2.7 | 18.9 | 4.2 | 2.3 | 0.0 |
| 803.3 | A | 0.1 | 0.3 | 0.0 | 0.0 | 0.0 | 0.1 |
| 804.5 | A | 0.6 | 0.0 | 0.3 | 0.5 | 0.0 | 0.0 |
| 867.5 | A | 0.4 | 26.4 | 13.8 | 12.5 | 0.1 | 0.2 |
| 883.7 | A | 55.7 | 69.7 | 17.4 | 4.5 | 1.6 | 0.0 |
| 900.0 | A | 4.8 | 0.0 | 4.9 | 0.4 | 6.8 | 5.9 |
| 906.1 | A | 0.9 | 0.6 | 13.9 | 0.0 | 8.8 | 7.4 |
| 923.4 | A | 2.3 | 1.7 | 21.1 | 23.2 | 0.9 | 1.2 |
| 943.6 | A | 37.1 | 45.5 | 17.0 | 2.5 | 7.0 | 0.0 |
| 951.4 | A | 5.3 | 21.8 | 0.5 | 2.2 | 33.9 | 0.7 |
| 964.6 | A | 34.4 | 52.3 | 13.4 | 3.1 | 4.2 | 5.8 |
| 1026.8 | A | 0.9 | 8.6 | 1.8 | 5.5 | 0.1 | 0.5 |
| 1043.0 | A | 100.0 | 34.2 | 25.9 | 1.1 | 0.4 | 1.3 |
| 1056.9 | A | 0.5 | 5.5 | 0.9 | 2.8 | 2.1 | 0.1 |
| 1070.9 | A | 10.2 | 8.0 | 2.3 | 0.0 | 0.0 | 0.1 |
| 1076.3 | A | 19.0 | 25.2 | 2.3 | 0.9 | 0.3 | 0.0 |
| 1108.4 | A | 5.8 | 20.0 | 40.1 | 2.5 | 0.2 | 0.1 |
| 1142.3 | A | 1.1 | 22.9 | 7.6 | 0.0 | 2.6 | 1.3 |
| 1178.1 | A | 4.0 | 24.7 | 17.2 | 0.1 | 0.0 | 0.4 |
| 1368.9 | A | 0.4 | 1.6 | 0.2 | 0.1 | 0.0 | 0.5 |
| 1383.4 | A | 2.2 | 0.0 | 0.8 | 0.1 | 0.1 | 0.1 |
| 1480.9 | A | 0.1 | 1.3 | 0.0 | 0.0 | 0.0 | 0.0 |
| 1493.4 | A | 0.0 | 0.1 | 0.1 | 0.1 | 0.5 | 0.8 |

The polar modes' values are for transverse waves, and a geometry that makes a longitudinal or an oblique wave would shift them.

The Raman tensors are static ones, which hold for a laser well below the crystal's electronic transitions. On its k-mesh, r²SCAN+rVV10+U gives a gap of 1.91 eV and a smallest direct gap of 1.94 eV. The HSE06 run for the field gives a gap of 3.05 eV on its own mesh. The laser's 2.33 eV lies within the range of these gaps, so the light may be absorbed, and the scattering may be resonant or nearly so.

These gaps are only a guide to where absorption starts, since semilocal functionals tend to make gaps too small, a k-mesh can miss the band edges, and excitons are left out. The modes' frequencies and symmetries don't depend on the laser, but the strengths are those of scattering far from resonance, and a spectrum measured with this laser may have different ones.

A band gap doesn't give the energies of any transitions within the f shell of Yb, which can lie below it. One near the laser's energy could change the lines' strengths.

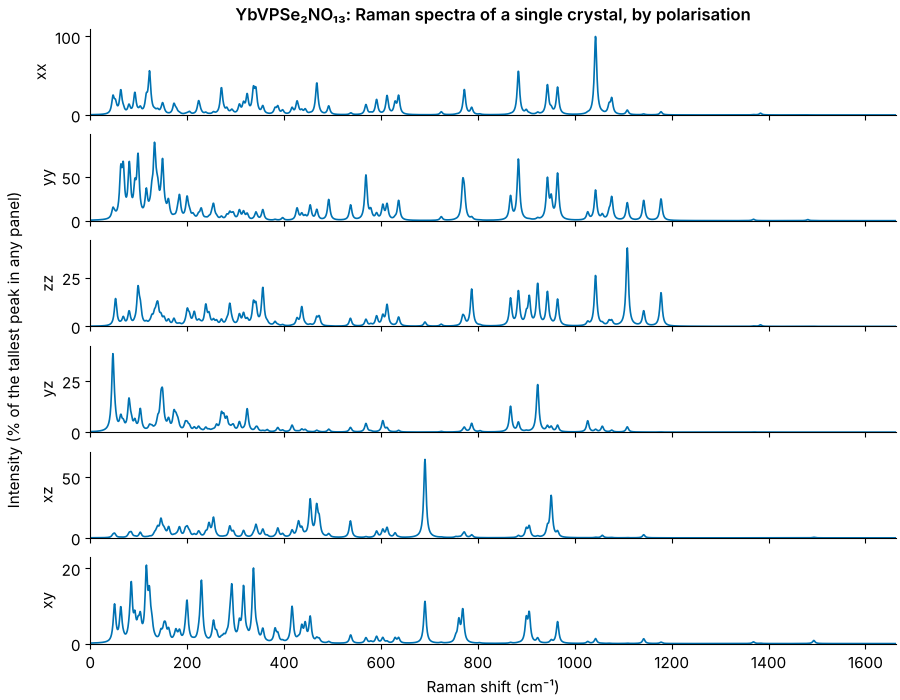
The Raman spectra of a single crystal of polymorph F3 of YbVPSe2NO13 at 532 nm and 300 K, with resonance left out. Each panel's two letters are the Cartesian axes along which the incoming and the scattered light are polarised, and each has its own scale. Lines are drawn 6 cm⁻¹ wide.
